# The orderings of CoRe6Au on framework F3

CoRe6Au is treated as an alloy, with no charges. This lists ways in which its elements can be arranged on one framework, each relaxed, atoms and cell together. These energies come from a learned interatomic potential, not from DFT, and are for static structures at zero pressure.

Framework F3 was taken from state S1639. In its cell of 48 atoms, Co, Re and Au share sites, which gives 64373725848432 arrangements. With the shared sites taken as alike it has space group Cmcm, and 24 symmetry operations map the cell on itself. 1549 distinct ones were relaxed. A lattice cluster expansion proposed most of them, by importance sampling, but every energy is the potential's own.

The mean cell, in Å and degrees: a 6.482, b 6.480, c 16.858, α 90.0, β 89.9, γ 101.5
Every site is shared.
The shared sites:
1 0.983 0.020 0.886
2 0.351 0.314 0.114
3 0.352 0.314 0.386
4 0.982 0.019 0.614
5 0.757 0.244 0.366
6 0.576 0.092 0.635
7 0.576 0.091 0.865
8 0.758 0.242 0.135
9 0.634 0.366 0.992
10 0.699 0.969 0.009
11 0.698 0.967 0.491
12 0.634 0.365 0.509
13 0.594 0.405 0.750
14 0.741 0.927 0.251
15 0.863 0.137 0.750
16 0.472 0.195 0.250
17 0.648 0.686 0.886
18 0.019 0.982 0.113
19 0.018 0.982 0.386
20 0.647 0.685 0.614
21 0.424 0.910 0.366
22 0.243 0.757 0.634
23 0.241 0.757 0.865
24 0.425 0.912 0.134
25 0.301 0.032 0.991
26 0.364 0.637 0.009
27 0.366 0.634 0.491
28 0.301 0.031 0.509
29 0.259 0.073 0.750
30 0.408 0.593 0.250
31 0.529 0.806 0.750
32 0.139 0.860 0.249
33 0.314 0.351 0.886
34 0.686 0.648 0.115
35 0.686 0.647 0.386
36 0.314 0.350 0.614
37 0.090 0.576 0.366
38 0.909 0.423 0.635
39 0.910 0.424 0.865
40 0.088 0.576 0.134
41 0.968 0.701 0.991
42 0.033 0.301 0.009
43 0.032 0.301 0.492
44 0.968 0.699 0.509
45 0.928 0.742 0.750
46 0.073 0.260 0.250
47 0.195 0.470 0.750
48 0.805 0.527 0.250

Each line gives the elements on the shared sites in that order, the space group before relaxing if it isn't P1, the number of arrangements that symmetry makes the same as this one, the relaxed volume in Å³/atom, and the energy in meV per atom above the lowest state of CoRe6Au that the search found. These are the 100 lowest of the 1549, in no order.

Re Re Re Re Re Au Re Re Re Re Re Co Au Re Co Co Re Re Re Au Re Au Re Re Re Re Re Re Re Re Co Co Re Re Re Au Re Au Re Re Re Re Re Re Re Re Co Re, ×24, 14.43, +50.3
Re Re Au Re Au Re Re Re Re Re Re Re Re Re Re Co Re Re Au Re Au Re Re Re Re Re Re Re Re Au Co Co Re Re Co Re Au Re Re Re Re Re Co Re Re Re Co Re, ×24, 14.46, +54.2
Re Au Re Re Re Re Re Au Co Re Re Re Re Re Re Co Re Re Re Re Re Re Re Au Re Re Re Re Re Au Co Co Re Au Re Re Re Re Re Au Re Re Re Re Re Re Co Co, Cm, ×12, 14.42, +49.7
Re Co Re Re Re Re Re Au Co Re Re Re Re Re Re Au Re Au Re Re Re Re Re Au Re Re Re Re Re Re Co Co Re Au Re Re Re Re Re Au Re Re Re Re Re Re Co Co, ×24, 14.45, +49.6
Re Au Re Re Re Re Re Au Co Re Re Re Re Re Re Co Re Au Re Re Re Re Re Au Re Re Re Re Re Re Co Co Re Au Re Re Re Re Re Au Re Co Re Re Re Re Re Co, ×24, 14.46, +50.9
Re Re Re Re Re Re Re Au Co Re Re Re Re Re Re Co Re Au Re Re Re Re Re Au Re Re Re Re Re Re Co Co Re Au Re Re Re Re Re Au Re Re Re Re Re Au Co Co, ×24, 14.42, +48.1
Au Re Re Re Re Re Au Re Co Re Re Re Re Re Co Co Au Re Re Re Re Re Au Re Re Re Re Re Re Re Co Co Re Re Re Re Re Re Au Re Re Re Re Re Au Re Co Re, ×24, 14.42, +53.2
Re Re Au Re Au Re Re Re Re Re Re Re Re Au Re Co Re Re Re Re Au Re Re Re Re Re Re Re Re Re Co Co Re Re Au Re Au Re Re Re Re Re Re Co Re Re Co Co, ×24, 14.41, +48.1
Re Au Re Re Re Re Re Au Co Re Re Re Re Re Re Co Re Au Re Re Re Re Re Au Re Re Re Re Re Re Co Co Re Au Re Re Re Re Re Au Co Re Re Re Re Re Co Re, ×24, 14.45, +51.8
Re Au Re Re Re Re Re Au Re Re Re Re Re Re Co Co Re Au Re Re Re Re Re Au Co Re Re Re Re Au Co Co Re Re Re Re Re Re Re Au Re Re Re Re Re Re Re Co, ×24, 14.42, +49.4
Re Re Au Re Au Re Re Re Re Re Re Re Re Au Co Co Re Re Re Re Au Re Re Re Re Re Re Re Re Re Co Co Re Re Au Re Au Re Re Re Re Re Re Re Re Re Co Co, ×24, 14.40, +46.7
Re Re Au Re Au Re Re Re Re Re Re Re Re Re Co Co Re Re Re Re Au Re Re Re Re Re Re Re Re Au Co Co Re Re Au Re Au Re Re Re Re Re Re Co Re Re Re Co, ×24, 14.42, +49.8
Re Re Au Re Au Re Re Re Re Re Re Re Re Re Co Co Re Re Re Re Au Re Re Re Re Re Re Re Re Au Re Co Re Re Au Re Au Re Re Re Re Re Co Re Re Re Co Co, ×24, 14.42, +53.2
Re Re Au Re Au Re Re Re Re Re Re Re Re Re Co Co Re Re Co Re Au Re Re Re Re Re Re Re Re Au Co Co Re Re Au Re Au Re Re Re Re Re Re Re Re Re Re Co, ×24, 14.44, +49.0
Re Re Au Re Au Re Re Re Re Re Re Re Re Au Co Co Re Re Re Re Au Re Re Re Re Re Co Re Re Re Co Co Re Re Au Re Au Re Re Re Re Re Re Re Re Re Re Co, ×24, 14.43, +48.5
Re Re Re Au Re Au Re Re Re Re Co Re Re Re Co Co Re Re Re Au Re Au Re Re Re Re Re Re Re Re Co Re Re Re Re Au Re Au Re Re Re Re Co Re Re Re Co Re, ×24, 14.45, +50.1
Re Au Re Re Re Re Re Re Re Re Re Re Re Re Co Co Re Re Re Re Re Re Re Au Re Au Re Re Re Au Co Co Re Au Re Re Re Re Re Au Re Re Re Re Re Re Co Co, Cm, ×12, 14.39, +53.6
Re Au Re Re Re Re Re Au Au Re Re Re Re Re Re Co Re Au Re Re Re Re Re Au Re Re Re Re Re Re Co Co Re Au Re Re Re Re Re Co Re Re Re Re Re Re Co Co, ×24, 14.43, +53.0
Re Re Re Re Au Re Re Re Re Re Re Re Re Re Co Co Re Re Au Co Au Re Re Re Re Re Re Re Re Re Co Co Re Re Au Re Au Re Re Re Re Re Re Re Re Au Re Co, ×24, 14.42, +53.6
Re Re Re Re Re Re Re Au Co Co Re Re Re Au Re Co Re Au Re Re Re Re Re Au Re Re Re Re Re Re Re Co Re Au Re Re Re Re Re Au Re Re Re Re Re Re Co Co, ×24, 14.45, +53.8
Re Au Re Re Re Re Re Au Re Re Re Co Re Re Re Co Re Au Re Re Re Re Re Au Re Re Re Re Re Au Co Co Re Re Re Re Re Re Re Au Re Re Re Re Re Re Co Co, ×24, 14.41, +51.2
Au Re Re Re Re Re Au Re Re Re Re Re Re Re Co Co Au Re Re Re Re Re Au Re Re Re Re Re Re Re Co Re Co Re Re Re Re Re Au Re Co Re Re Re Au Re Re Co, ×24, 14.46, +51.5
Re Au Re Re Re Re Re Au Re Re Re Re Re Re Co Co Re Au Re Re Re Re Re Au Re Re Re Re Re Re Co Co Re Re Re Re Re Re Re Au Re Re Re Re Re Au Co Co, Cm, ×12, 14.40, +48.3
Re Re Re Re Re Re Re Au Co Re Re Re Re Re Co Co Re Au Re Re Re Re Re Au Re Re Re Re Re Re Co Co Re Au Re Re Re Re Re Au Re Re Re Re Re Au Re Co, ×24, 14.41, +48.6
Re Au Re Re Re Re Re Au Re Re Re Re Re Re Co Co Re Au Re Re Re Re Re Au Re Re Re Re Re Au Co Co Re Re Re Re Re Re Re Au Re Co Re Re Re Re Re Co, ×24, 14.43, +48.4
Re Au Re Re Re Re Re Au Co Re Re Re Re Re Re Co Re Au Re Co Re Re Re Au Re Re Re Re Re Re Re Co Re Au Re Re Re Re Re Au Re Re Re Re Re Re Co Co, ×24, 14.44, +51.1
Re Re Au Re Au Re Re Re Re Re Re Co Re Re Co Co Re Re Au Re Au Re Re Re Re Re Re Re Re Re Co Co Re Re Re Re Au Re Re Re Re Re Re Re Re Au Re Co, ×24, 14.42, +50.2
Re Re Re Re Re Re Au Re Re Re Re Re Re Re Co Co Au Re Re Re Co Re Au Re Re Re Re Re Re Re Co Re Au Re Re Re Re Re Au Re Re Re Re Re Au Re Co Co, ×24, 14.41, +52.4
Re Re Re Re Re Re Re Au Re Re Re Re Re Re Re Co Re Au Co Re Re Re Re Au Re Re Re Re Re Au Co Co Re Au Re Re Re Re Re Au Re Re Re Re Re Re Co Co, ×24, 14.42, +50.1
Re Re Au Re Au Re Re Re Re Re Re Co Re Re Co Co Re Re Au Re Au Re Re Re Re Re Re Re Re Re Co Co Re Re Au Re Au Re Re Re Re Re Re Re Re Re Re Co, ×24, 14.42, +46.5
Re Au Re Re Re Re Re Au Co Re Re Re Re Re Re Re Re Au Re Re Re Re Re Au Re Re Re Re Re Re Co Co Re Au Re Re Re Re Re Au Re Re Co Re Re Re Co Co, ×24, 14.43, +53.8
Re Re Au Re Au Re Re Re Re Re Re Re Re Re Co Co Re Re Re Re Co Re Re Re Re Re Re Re Re Re Co Au Re Re Au Re Au Re Re Re Re Re Re Re Re Au Co Co, ×24, 14.43, +50.3
Re Re Re Au Re Co Re Re Re Re Re Re Re Re Co Co Re Re Re Re Re Au Re Re Re Re Re Re Au Re Co Co Re Re Re Au Re Au Re Re Re Re Re Re Au Re Co Re, ×24, 14.45, +50.9
Re Re Au Re Au Re Re Re Re Re Re Re Re Re Co Co Re Re Co Re Au Re Re Re Re Re Re Re Re Re Re Co Re Re Au Re Au Re Re Re Re Re Re Re Re Au Co Co, ×24, 14.44, +48.0
Re Au Re Re Re Re Re Au Co Re Re Re Re Re Re Co Re Au Re Re Re Re Re Au Re Re Re Re Re Re Co Au Re Au Re Re Re Re Re Co Re Re Re Re Re Re Co Co, ×24, 14.45, +53.7
Re Au Re Re Re Re Re Au Co Re Re Re Re Re Re Re Re Au Re Re Re Re Re Au Re Re Re Re Re Re Co Co Re Au Re Re Re Re Re Au Co Re Re Re Re Re Co Co, ×24, 14.45, +53.1
Re Au Re Re Re Re Re Au Co Au Re Re Re Re Re Co Re Au Re Re Re Re Re Re Re Re Re Re Re Re Co Co Re Au Re Re Re Re Re Au Re Re Re Re Re Re Co Co, ×24, 14.41, +54.4
Re Co Re Re Re Re Re Au Re Re Re Re Re Re Co Co Re Au Re Re Re Re Re Au Re Re Re Re Re Au Co Co Re Au Re Re Re Re Re Au Re Re Re Re Re Re Re Co, ×24, 14.44, +48.0
Re Re Au Re Au Re Re Re Re Re Re Re Re Au Co Co Re Re Re Re Au Re Re Re Re Re Au Re Re Re Co Co Re Re Au Re Re Re Re Re Re Re Re Re Re Re Co Co, ×24, 14.38, +51.0
Co Au Re Re Re Re Re Au Co Re Re Re Re Re Re Co Re Au Re Re Re Re Re Au Re Re Re Re Re Re Re Co Re Au Re Re Re Re Re Au Re Re Re Re Re Re Co Co, ×24, 14.44, +52.4
Re Re Re Re Au Re Re Re Re Re Re Re Re Au Co Co Re Re Au Re Au Re Re Re Re Re Re Re Re Re Co Co Co Re Au Re Au Re Re Re Re Re Re Re Re Re Re Co, Cm, ×12, 14.41, +52.0
Re Au Re Re Re Re Re Au Re Co Re Re Re Re Co Co Re Au Re Re Re Re Re Au Re Re Re Re Re Re Co Co Re Au Re Re Re Re Re Au Re Re Re Re Re Re Re Co, Cm, ×12, 14.43, +51.5
Re Re Re Re Au Re Re Re Re Re Re Re Re Re Re Co Re Re Au Re Au Re Re Re Re Re Co Re Re Re Co Co Re Re Au Re Au Re Re Re Re Re Re Re Re Au Co Co, ×24, 14.42, +51.8
Re Au Re Re Re Re Re Au Co Re Re Re Re Re Re Co Re Au Re Re Re Re Re Au Re Re Re Re Re Re Co Co Re Au Re Re Re Co Re Au Re Re Re Re Re Re Re Co, ×24, 14.44, +51.1
Re Re Au Re Au Re Re Re Re Re Re Re Re Re Re Co Re Re Au Re Au Re Re Re Re Re Re Re Re Au Co Co Re Re Co Re Au Re Re Re Re Re Co Re Re Re Re Co, ×24, 14.48, +51.5
Re Re Re Re Re Re Re Re Co Re Re Re Re Re Co Co Re Au Re Re Re Re Re Au Re Re Re Re Re Au Co Co Re Au Re Re Re Re Re Au Re Re Re Re Re Au Re Co, ×24, 14.41, +53.3
Re Re Au Re Au Re Co Re Re Re Re Re Re Re Co Co Re Re Re Re Au Re Re Re Re Re Re Re Re Au Re Co Re Re Au Re Au Re Re Re Re Re Re Re Re Re Co Co, ×24, 14.41, +54.1
Re Re Au Re Au Re Re Re Re Re Re Re Re Re Co Re Re Re Au Re Au Re Re Re Re Re Co Co Re Re Co Co Re Re Au Re Au Re Re Re Re Re Re Re Re Re Re Co, ×24, 14.45, +53.2
Re Co Re Re Re Re Re Au Re Re Re Re Re Au Co Co Re Au Re Re Re Re Re Au Re Re Re Re Re Re Co Co Re Au Re Re Re Re Re Au Re Re Re Re Re Re Re Co, Cm, ×12, 14.44, +49.1
Re Re Au Re Au Re Re Re Re Re Re Re Re Re Co Co Re Re Au Re Au Re Re Re Re Re Re Re Re Re Re Co Re Re Re Re Au Re Re Re Re Re Co Re Re Au Co Co, Cm, ×12, 14.43, +50.7
Re Au Re Re Re Re Re Au Co Re Re Re Re Re Re Co Re Au Re Re Re Re Re Au Re Re Re Re Re Co Re Co Re Au Re Re Re Re Re Au Re Re Re Re Re Re Co Co, ×24, 14.48, +53.5
Re Re Au Re Au Re Re Re Re Re Re Re Re Re Co Co Re Re Au Re Au Re Re Re Re Re Re Re Re Re Co Co Re Re Au Re Au Re Re Re Re Re Re Co Re Re Co Re, ×24, 14.42, +50.0
Re Au Re Re Re Re Re Au Co Re Re Re Re Re Re Co Re Au Re Re Re Re Re Au Re Re Re Re Re Re Re Co Re Au Re Re Re Re Re Au Re Re Co Re Re Re Co Co, ×24, 14.44, +51.8
Re Au Re Re Re Re Re Au Co Re Re Re Re Re Re Co Re Au Re Re Re Re Re Au Re Re Re Re Re Re Co Re Re Au Re Re Re Re Re Au Re Co Re Re Re Re Co Co, ×24, 14.45, +53.5
Re Re Re Re Re Au Re Re Re Re Re Re Re Re Co Re Re Re Re Au Re Au Re Re Re Re Re Co Au Re Co Co Re Re Re Au Re Au Re Re Re Re Re Re Re Re Co Co, ×24, 14.42, +51.9
Re Re Re Re Au Re Re Re Re Re Re Co Re Re Co Co Re Re Au Re Au Re Re Re Re Re Re Re Re Au Re Co Re Re Au Re Au Re Re Re Re Re Re Re Re Re Co Co, ×24, 14.42, +47.9
Au Re Re Re Re Re Au Re Re Re Re Re Re Re Co Co Au Re Re Re Re Re Au Re Co Re Re Re Au Re Co Co Re Re Re Re Re Re Au Re Re Re Re Re Re Re Co Re, ×24, 14.42, +51.9
Re Re Au Re Re Re Re Re Re Re Re Co Re Re Re Co Re Re Au Re Au Re Re Re Re Re Re Re Re Au Co Co Re Re Au Re Au Re Re Re Re Re Re Re Re Re Co Co, Cm, ×12, 14.41, +51.4
Re Au Re Re Re Re Re Au Co Re Re Re Re Re Co Co Re Au Re Re Re Re Re Au Re Re Re Re Re Au Co Re Re Re Re Re Re Re Re Au Re Re Re Re Re Re Co Co, ×24, 14.41, +53.2
Re Re Au Re Au Re Re Re Re Re Re Re Re Re Co Co Re Re Au Re Au Re Re Re Re Re Re Co Re Re Co Co Re Re Re Re Au Re Re Re Re Re Au Re Re Re Re Co, ×24, 14.41, +52.4
Re Re Co Re Au Re Re Re Re Re Re Re Re Au Co Co Re Re Re Re Au Re Re Re Re Re Re Re Re Au Re Co Re Re Au Re Au Re Re Re Re Re Re Re Re Re Co Co, ×24, 14.44, +50.2
Re Au Re Re Re Re Re Au Co Re Re Re Re Re Re Co Re Au Re Re Re Re Re Au Re Re Re Re Re Re Co Co Re Au Re Re Re Re Re Au Re Re Re Re Re Co Re Co, ×24, 14.48, +53.5
Re Re Re Re Re Re Re Au Co Re Re Re Re Re Re Co Re Au Re Re Re Re Re Au Re Re Re Re Re Au Co Co Re Au Re Re Re Re Re Au Re Re Re Re Re Re Co Co, ×24, 14.41, +47.6
Re Re Au Re Au Re Re Re Re Re Re Re Re Re Co Co Re Re Au Re Au Re Co Re Re Re Re Re Re Re Re Co Re Re Re Re Au Re Re Re Re Re Re Re Re Au Co Co, ×24, 14.41, +54.0
Re Re Re Re Re Re Re Au Re Re Re Re Re Re Re Co Re Au Re Co Re Re Re Au Co Re Re Re Re Re Re Co Re Au Re Re Re Re Re Au Re Re Re Re Re Au Co Co, ×24, 14.43, +53.3
Re Co Re Re Re Re Re Au Co Re Re Re Re Re Re Co Re Au Re Re Re Re Re Au Re Re Re Re Re Re Co Au Re Au Re Re Re Re Re Au Re Re Re Re Re Re Co Co, ×24, 14.46, +54.5
Re Re Au Re Au Re Re Re Re Re Re Co Re Re Co Co Re Re Au Re Re Re Re Re Re Re Re Re Re Re Re Co Re Re Au Re Au Re Re Re Re Re Re Re Re Au Co Co, ×24, 14.41, +52.7
Re Re Re Au Re Au Re Re Re Re Re Re Re Re Co Co Re Re Re Au Re Au Re Re Re Re Re Co Re Re Co Re Re Re Re Au Re Au Re Re Re Re Re Re Re Re Co Co, ×24, 14.43, +51.4
Re Re Au Re Au Re Re Re Re Re Re Co Re Au Co Co Re Re Au Re Au Re Re Re Re Re Re Re Re Re Co Co Re Re Re Re Au Re Re Re Re Re Re Re Re Re Re Co, ×24, 14.42, +48.5
Re Au Re Re Re Re Re Au Re Re Re Re Re Re Co Co Re Au Re Re Re Re Re Au Co Re Re Re Re Re Co Co Re Re Re Re Re Re Re Au Re Re Re Re Re Au Re Co, ×24, 14.42, +50.5
Re Au Re Re Re Re Re Au Co Re Re Re Re Re Re Co Re Au Re Re Re Re Re Au Re Re Re Re Re Re Co Co Re Au Re Re Re Re Re Au Re Re Re Re Re Re Co Co, Cm, ×12, 14.42, +45.8
Re Re Re Re Re Re Re Au Co Re Re Re Re Au Co Co Re Au Re Re Re Re Re Au Re Re Re Re Re Re Co Co Re Au Re Re Re Re Re Au Re Re Re Re Re Re Re Co, ×24, 14.42, +50.6
Re Au Re Re Re Re Re Au Re Re Re Re Re Re Co Co Re Au Re Re Re Re Re Au Re Re Re Co Re Re Co Co Re Au Re Re Re Re Re Au Re Re Re Re Re Re Re Co, ×24, 14.41, +52.8
Re Re Re Re Re Re Au Re Au Co Re Re Re Re Co Co Au Re Re Re Re Re Au Re Re Re Re Re Re Re Co Co Au Re Re Re Re Re Au Re Re Re Re Re Re Re Co Re, ×24, 14.40, +50.9
Re Au Re Re Re Re Re Au Co Re Re Re Re Re Re Co Re Au Re Re Re Re Re Au Re Co Re Re Re Re Re Co Re Au Re Re Re Re Re Au Re Re Re Re Re Re Co Co, ×24, 14.46, +52.6
Co Re Au Re Au Re Re Re Re Re Re Re Re Re Re Co Re Re Au Re Au Re Re Re Re Re Re Re Re Re Co Co Re Re Au Re Au Re Re Re Re Re Re Re Re Re Co Co, Cm, ×12, 14.41, +52.4
Re Re Au Re Au Re Re Re Re Re Re Re Re Re Re Co Re Re Au Re Re Re Re Re Re Re Re Re Re Re Co Co Re Re Au Re Au Re Re Re Re Re Re Co Re Au Co Co, ×24, 14.41, +52.5
Re Au Re Re Re Re Re Au Co Re Re Re Re Re Re Co Re Au Re Re Re Re Re Au Re Re Re Re Re Re Co Co Re Au Re Re Re Re Re Au Re Re Re Re Re Co Co Re, ×24, 14.47, +53.7
Au Re Re Re Re Re Au Re Re Re Re Co Re Re Co Co Re Re Re Re Re Re Au Re Re Re Re Re Re Re Co Co Au Re Re Re Re Re Au Re Re Re Re Re Au Re Co Re, ×24, 14.41, +51.5
Au Re Re Re Re Re Au Re Re Re Re Re Re Re Co Re Au Re Re Re Re Re Au Re Re Re Re Re Re Re Co Co Au Re Re Re Re Re Au Re Co Co Re Re Re Re Co Re, ×24, 14.46, +50.8
Re Re Re Au Re Au Re Re Re Re Re Re Au Re Co Co Re Re Re Au Re Re Re Re Re Re Re Re Re Re Co Co Re Re Re Au Re Au Re Re Re Re Co Re Re Re Co Re, ×24, 14.41, +51.9
Re Au Re Re Re Re Re Re Co Re Re Re Re Re Co Co Re Au Re Re Re Re Re Au Re Re Re Re Re Au Co Co Re Au Re Re Re Re Re Au Re Re Re Re Re Re Re Co, ×24, 14.41, +51.9
Re Au Re Re Re Re Re Au Co Co Re Re Re Re Re Re Re Au Re Re Re Re Re Au Re Re Re Re Re Re Co Co Re Au Re Re Re Re Re Au Re Re Re Re Re Re Co Co, ×24, 14.45, +53.3
Re Re Re Re Re Re Re Au Re Co Re Re Re Re Co Co Re Au Re Re Re Re Re Au Re Re Re Re Re Re Co Co Re Au Re Re Re Re Re Au Re Re Re Re Re Au Re Co, ×24, 14.43, +48.6
Re Au Re Re Re Re Re Au Co Re Re Re Re Re Re Co Re Re Re Re Re Re Re Au Re Au Re Re Re Re Co Co Re Au Re Re Re Re Re Au Re Re Re Re Re Re Co Co, Cm, ×12, 14.41, +51.6
Au Re Re Re Re Re Au Re Re Re Re Re Re Re Co Co Au Re Co Re Re Re Au Re Re Re Re Re Au Re Co Re Re Re Re Re Re Re Au Re Re Re Re Re Re Re Co Co, ×24, 14.41, +50.5
Re Au Re Re Re Re Re Au Co Re Re Co Re Re Re Co Re Au Re Re Re Re Re Au Re Re Re Re Re Re Re Co Re Au Re Re Re Re Re Au Re Re Re Re Re Re Co Co, ×24, 14.44, +50.8
Re Re Au Re Au Re Re Re Re Re Re Re Re Re Co Co Re Re Au Re Re Re Re Re Re Re Re Re Re Re Co Co Re Re Au Re Au Re Re Re Re Re Re Re Re Au Co Co, Cm, ×12, 14.38, +54.0
Re Au Re Re Re Re Re Au Co Re Re Re Re Re Re Co Re Au Re Re Re Re Re Au Co Re Re Re Re Re Re Co Re Au Re Re Re Re Re Au Re Re Re Re Re Re Co Co, Cm, ×12, 14.45, +49.4
Re Re Au Re Au Re Re Re Re Re Re Re Re Au Co Co Re Re Au Re Au Re Re Re Re Re Re Re Re Au Re Co Re Re Re Re Re Re Re Re Re Re Co Re Re Re Co Co, ×24, 14.42, +54.3
Re Re Re Re Au Re Re Re Re Re Re Re Re Re Co Co Re Re Au Re Au Re Re Re Re Re Re Re Re Au Co Co Re Re Au Re Au Re Re Re Re Re Re Co Re Re Re Co, ×24, 14.42, +48.5
Re Re Re Re Re Re Re Au Co Au Re Re Re Re Re Co Re Au Re Re Re Re Re Au Re Re Re Re Re Re Co Co Re Au Re Re Re Re Re Au Re Re Re Re Re Re Co Co, ×24, 14.40, +51.0
Re Co Re Re Re Re Re Au Re Co Re Re Re Au Re Co Re Au Re Re Re Re Re Au Re Re Re Re Re Re Re Co Re Au Re Re Re Re Re Au Re Re Re Re Re Re Co Co, Cm, ×12, 14.48, +52.8
Re Re Re Au Re Au Re Re Re Re Co Re Re Re Co Co Re Re Re Au Re Au Re Re Re Re Re Re Re Re Co Re Re Re Re Au Re Au Re Re Re Re Re Co Re Re Co Re, Cm, ×12, 14.46, +53.3
Re Re Re Re Re Au Re Re Re Re Re Re Au Re Co Co Re Re Re Au Re Au Re Re Re Re Re Co Re Re Co Re Re Re Re Au Re Au Re Re Re Re Re Re Re Re Co Co, ×24, 14.42, +53.1
Au Re Re Re Re Re Au Re Re Re Re Re Re Re Co Co Au Re Re Re Re Re Au Re Re Re Re Re Re Re Co Co Au Re Re Re Re Re Au Re Re Re Re Re Re Re Co Co, Cm, ×4, 14.40, +48.8
Re Au Re Re Re Re Re Re Re Re Re Re Re Re Re Co Re Re Re Re Re Re Re Au Re Au Re Re Re Au Co Co Re Au Re Re Re Re Re Au Co Re Re Re Re Re Co Co, ×24, 14.41, +54.4
Re Re Re Re Au Re Re Re Re Re Re Re Re Re Co Co Re Re Au Re Au Re Re Re Re Re Co Re Re Au Co Co Re Re Au Re Au Re Re Re Re Re Re Re Re Re Re Co, ×24, 14.42, +51.6
Re Au Re Re Re Re Re Au Re Re Re Re Re Re Re Co Re Au Re Re Re Re Re Au Re Re Re Re Re Re Re Co Re Co Re Re Re Re Re Au Re Co Re Re Re Au Co Co, ×24, 14.48, +52.9
Re Re Au Re Au Re Re Re Re Re Re Re Re Au Re Co Re Re Re Re Au Re Re Re Re Re Re Re Re Re Co Co Re Re Au Re Au Re Re Re Re Re Co Re Re Re Co Co, ×24, 14.42, +51.6

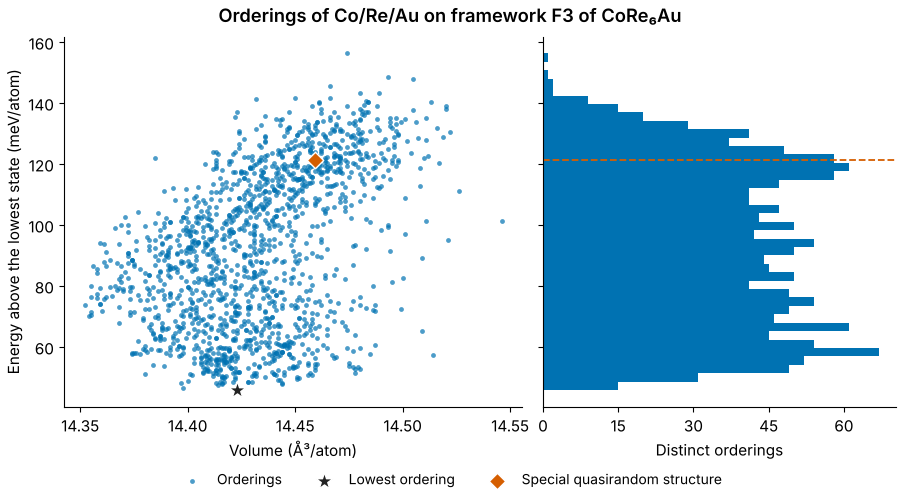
A sample of 1,549 orderings of Co/Re/Au in the 48-atom cell of framework F3, weighted towards low energies, lies from +45.8 to +156.3 meV/atom once relaxed. The special quasirandom structure lies at +121.3.
